# The electronic structure of Cs3MgZnNiF9, state by state (part 3 of 3)

The nominal charges in Cs3MgZnNiF9 are Cs +1, Mg +2, Zn +2, Ni +2 and F -1. A search with a learned interatomic potential found its low states, of which a few were chosen to stand for the rest. The states were relaxed in DFT (VASP 6.6.1, r²SCAN+rVV10, PAW, a cutoff of 600 eV, no spin-orbit coupling and no U), keeping their symmetry. They were picked by the potential's energies, as the lowest states of the close polymorphs and of some unlike ones, with samples of the orderings, so some low states are left out. The relaxations used a coarser k-mesh than the final energies and bands. Spins started parallel, so other magnetic orders weren't tried here. A structure is given by its space group, its conventional cell in Å and degrees, and one atom of each site, with its Wyckoff position and fractional coordinates. Wave vectors and meshes refer to the primitive cell that was calculated, which isn't always the one printed. An atom's neighbours are those within 1.2 times the distance of its nearest, with each distance scaled by the two atoms' covalent radii, and any within the sum of those radii.

F3-1210, an ordering of polymorph F3, has 60 atoms in the cell that was calculated.
Relaxed:
Cm; a 30.713, b 6.026, c 10.422, α 90.0, β 109.8, γ 90.0
Cs 2a 0.875 0.000 0.875
Cs 2a 0.625 0.000 0.624
Cs 2a 0.548 0.000 0.213
Cs 2a 0.953 0.500 0.789
Cs 2a 0.799 0.500 0.633
Cs 2a 0.702 0.000 0.369
Cs 2a 0.875 0.500 0.376
Cs 2a 0.624 0.500 0.123
Cs 2a 0.549 0.500 0.717
Cs 2a 0.952 0.000 0.283
Cs 2a 0.799 0.000 0.132
Cs 2a 0.701 0.500 0.867
Mg 2a 0.674 0.500 0.506
Mg 2a 0.749 0.500 0.249
Mg 2a 0.924 0.000 0.591
Mg 2a 0.675 0.000 0.009
Zn 2a 0.825 0.000 0.491
Zn 2a 0.576 0.500 0.408
Zn 2a 0.999 0.500 0.502
Zn 2a 0.825 0.500 0.993
Ni 2a 0.749 0.000 0.748
Ni 2a 0.923 0.500 0.090
Ni 2a 0.578 0.000 0.912
Ni 2a 0.000 0.000 0.998
F 4b 0.788 0.753 0.871
F 2a 0.539 0.500 0.203
F 4b 0.876 0.212 0.613
F 4b 0.626 0.288 0.388
F 2a 0.627 0.500 0.600
F 4b 0.711 0.749 0.626
F 4b 0.539 0.751 0.456
F 4b 0.961 0.249 0.043
F 2a 0.711 0.000 0.878
F 2a 0.961 0.000 0.793
F 2a 0.788 0.000 0.623
F 2a 0.875 0.500 0.901
F 4b 0.788 0.254 0.370
F 2a 0.540 0.000 0.708
F 4b 0.875 0.713 0.114
F 4b 0.626 0.790 0.890
F 2a 0.626 0.000 0.100
F 4b 0.710 0.250 0.127
F 4b 0.539 0.251 0.956
F 4b 0.960 0.753 0.545
F 2a 0.710 0.500 0.377
F 2a 0.961 0.500 0.294
F 2a 0.788 0.500 0.124
F 2a 0.876 0.000 0.401
Cs has 12 F at 2.94–3.10 Å; Mg has 6 F at 2.02–2.06 Å; Zn has 6 F at 2.05–2.09 Å; Ni has 6 F at 2.02–2.07 Å.
By those neighbours, the Cs polyhedra share corners and faces with one another and form a three-dimensional network; the Mg polyhedra share corners with one another and form isolated groups and chains; the Zn polyhedra share corners with one another and form isolated groups and chains; the Ni polyhedra share corners with one another and form isolated groups and chains. All the bonds between cations and anions together form a three-dimensional network.
Volume 15.12 Å³/atom. Energy +15.5 meV/atom above DFT's lowest, where the learned potential had +13.5 above its own lowest of these.
On the final k-mesh, 4×3×2, the largest force is 0.029 eV/Å.
The gap is 2.85 eV, and direct to within 0.005 eV.
The valence top lies at k = (0.000, 0.000, 0.000) in the calculated cell's axes in the down spin, and is 86% Ni d and 13% F p. Its inverse masses along x, y and z are 0.00, 0.20 and 0.01 per electron mass.
The conduction bottom lies at k = (0.000, 0.000, 0.500) in the calculated cell's axes in the down spin, and is 94% Ni d and 4% F p. Its inverse masses along x, y and z are 0.00, 0.21 and 0.00 per electron mass.
The net moment's size is 8.00 μB for the 60 atoms, with F 0.00 to 0.06 and Ni 1.77 to 1.79 in the atoms' spheres.
The relaxation and the bands in r²SCAN+rVV10 took 10321 s on 60 CPU cores (Intel(R) Xeon(R) Processor).

F3-210, an ordering of polymorph F3, has 60 atoms in the cell that was calculated.
Relaxed:
Cm; a 30.748, b 6.023, c 10.417, α 90.0, β 109.8, γ 90.0
Cs 2a 0.875 0.000 0.875
Cs 2a 0.625 0.000 0.625
Cs 2a 0.549 0.000 0.884
Cs 2a 0.952 0.500 0.120
Cs 2a 0.798 0.500 0.965
Cs 2a 0.702 0.000 0.034
Cs 2a 0.875 0.500 0.375
Cs 2a 0.625 0.500 0.125
Cs 2a 0.548 0.500 0.379
Cs 2a 0.951 0.000 0.616
Cs 2a 0.799 0.000 0.465
Cs 2a 0.702 0.500 0.537
Mg 2a 0.750 0.000 0.748
Mg 2a 0.750 0.500 0.252
Mg 2a 0.577 0.500 0.743
Mg 2a 0.675 0.000 0.342
Zn 2a 0.675 0.500 0.841
Zn 2a 0.924 0.500 0.758
Zn 2a 0.501 0.000 0.501
Zn 2a 0.501 0.500 0.001
Ni 2a 0.826 0.000 0.159
Ni 2a 0.923 0.000 0.255
Ni 2a 0.578 0.000 0.245
Ni 2a 0.826 0.500 0.660
F 4b 0.789 0.248 0.706
F 2a 0.540 0.500 0.870
F 4b 0.874 0.788 0.137
F 4b 0.624 0.712 0.862
F 2a 0.624 0.500 0.649
F 4b 0.711 0.246 0.793
F 4b 0.540 0.253 0.624
F 4b 0.961 0.751 0.878
F 2a 0.711 0.000 0.544
F 2a 0.961 0.000 0.128
F 2a 0.789 0.000 0.954
F 2a 0.874 0.500 0.850
F 4b 0.789 0.748 0.206
F 2a 0.540 0.000 0.372
F 4b 0.874 0.287 0.636
F 4b 0.626 0.211 0.363
F 2a 0.626 0.000 0.152
F 4b 0.711 0.750 0.294
F 4b 0.540 0.752 0.123
F 4b 0.961 0.249 0.377
F 2a 0.711 0.500 0.048
F 2a 0.961 0.500 0.627
F 2a 0.789 0.500 0.454
F 2a 0.875 0.000 0.349
Cs has 12 F at 2.95–3.09 Å; Mg has 6 F at 2.01–2.07 Å; Zn has 6 F at 2.04–2.10 Å; Ni has 6 F at 2.01–2.06 Å.
By those neighbours, the Cs polyhedra share corners and faces with one another and form a three-dimensional network; the Mg polyhedra share corners with one another and form isolated groups and chains; the Zn polyhedra share corners with one another and form isolated groups and chains; the Ni polyhedra share faces with one another and form isolated groups. All the bonds between cations and anions together form a three-dimensional network.
Volume 15.13 Å³/atom. Energy +12.1 meV/atom above DFT's lowest, where the learned potential had +11.8 above its own lowest of these.
On the final k-mesh, 4×3×2, the largest force is 0.020 eV/Å.
The gap is 3.36 eV, and the smallest direct one 3.37 eV.
The valence top lies at k = (0.000, 0.000, 0.000) in the calculated cell's axes in the down spin, and is 86% Ni d and 14% F p. Its inverse masses along x, y and z are 0.01, 0.06 and 0.01 per electron mass.
The conduction bottom lies at k = (0.500, 0.333, 0.000) in the calculated cell's axes in the down spin, and is 88% Ni d and 7% F p. Its inverse masses along x, y and z are 0.00, 0.01 and 0.00 per electron mass.
The net moment's size is 8.00 μB for the 60 atoms, with F 0.00 to 0.09 and Ni 1.76 in the atoms' spheres.
The relaxation and the bands in r²SCAN+rVV10 took 6264 s on 60 CPU cores (AMD EPYC).

F3-750, an ordering of polymorph F3, has 60 atoms in the cell that was calculated.
Relaxed:
Cm; a 30.724, b 6.019, c 10.414, α 90.0, β 109.8, γ 90.0
Cs 2a 0.876 0.000 0.876
Cs 2a 0.624 0.000 0.624
Cs 2a 0.548 0.000 0.214
Cs 2a 0.952 0.500 0.785
Cs 2a 0.798 0.500 0.631
Cs 2a 0.701 0.000 0.367
Cs 2a 0.876 0.500 0.375
Cs 2a 0.626 0.500 0.126
Cs 2a 0.548 0.500 0.715
Cs 2a 0.951 0.000 0.284
Cs 2a 0.798 0.000 0.132
Cs 2a 0.701 0.500 0.869
Mg 2a 0.826 0.000 0.495
Mg 2a 0.751 0.000 0.752
Mg 2a 0.826 0.500 0.991
Mg 2a 0.500 0.500 0.000
Zn 2a 0.675 0.500 0.510
Zn 2a 0.751 0.500 0.251
Zn 2a 0.924 0.000 0.592
Zn 2a 0.576 0.500 0.408
Ni 2a 0.923 0.500 0.087
Ni 2a 0.577 0.000 0.911
Ni 2a 0.000 0.500 0.499
Ni 2a 0.673 0.000 0.005
F 4b 0.790 0.750 0.873
F 2a 0.539 0.500 0.202
F 4b 0.874 0.213 0.613
F 4b 0.625 0.285 0.387
F 2a 0.625 0.500 0.602
F 4b 0.712 0.754 0.631
F 4b 0.539 0.752 0.456
F 4b 0.961 0.248 0.043
F 2a 0.711 0.000 0.877
F 2a 0.961 0.000 0.797
F 2a 0.790 0.000 0.624
F 2a 0.874 0.500 0.899
F 4b 0.790 0.247 0.375
F 2a 0.539 0.000 0.705
F 4b 0.874 0.710 0.110
F 4b 0.625 0.788 0.887
F 2a 0.625 0.000 0.099
F 4b 0.711 0.249 0.127
F 4b 0.539 0.252 0.957
F 4b 0.961 0.748 0.544
F 2a 0.712 0.500 0.378
F 2a 0.961 0.500 0.293
F 2a 0.790 0.500 0.121
F 2a 0.874 0.000 0.401
Cs has 12 F at 2.96–3.10 Å; Mg has 6 F at 2.01–2.06 Å; Zn has 6 F at 2.05–2.10 Å; Ni has 6 F at 2.02–2.08 Å.
By those neighbours, the Cs polyhedra share corners and faces with one another and form a three-dimensional network; the Mg polyhedra share corners with one another and form isolated groups and chains; the Zn polyhedra share corners and faces with one another and form isolated groups; the Ni polyhedra share corners and faces with one another and form isolated groups. All the bonds between cations and anions together form a three-dimensional network.
Volume 15.10 Å³/atom. Energy +13.7 meV/atom above DFT's lowest, where the learned potential had +12.7 above its own lowest of these.
On the final k-mesh, 4×3×2, the largest force is 0.033 eV/Å.
The gap is 2.94 eV, and direct to within rounding.
The valence top lies at k = (0.000, 0.000, 0.000) in the calculated cell's axes in the down spin, and is 85% Ni d and 14% F p. Its inverse masses along x, y and z are 0.03, 0.06 and 0.01 per electron mass.
The conduction bottom lies at k = (0.000, 0.000, 0.500) in the calculated cell's axes in the down spin, and is 93% Ni d and 4% F p. Its inverse masses along x, y and z are 0.01, 0.15 and 0.04 per electron mass.
The net moment's size is 8.00 μB for the 60 atoms, with F 0.00 to 0.09 and Ni 1.76 to 1.78 in the atoms' spheres.
The relaxation and the bands in r²SCAN+rVV10 took 10279 s on 60 CPU cores (Intel(R) Xeon(R) Processor).

F4-1, one ordering of polymorph F4, has 30 atoms in the cell that was calculated.
Relaxed:
P4/nmm (origin choice 1); a 5.915, b 5.915, c 12.504, α 90.0, β 90.0, γ 90.0
Cs 2a 0.500 0.500 0.000
Cs 4f 0.000 0.000 0.332
Mg 2c 0.500 0.000 0.500
Zn 2c 0.000 0.500 0.168
Ni 2c 0.500 0.000 0.168
F 2c 0.500 0.000 0.001
F 8j 0.748 0.752 0.167
F 2c 0.000 0.500 0.335
F 2c 0.500 0.000 0.334
F 4e 0.250 0.250 0.500
Cs has 12 F at 2.94–2.96 Å; Mg has 6 F at 2.07–2.09 Å; Zn has 6 F at 2.09–2.11 Å; Ni has 6 F at 2.08 Å.
By those neighbours, the Cs polyhedra share corners and faces with one another and form a three-dimensional network; the Mg polyhedra share corners with one another and form sheets; no two Zn share an anion; no two Ni share an anion. All the bonds between cations and anions together form a three-dimensional network.
Volume 14.58 Å³/atom. Energy +47.9 meV/atom above DFT's lowest, where the learned potential had +46.5 above its own lowest of these.
On the final k-mesh, 4×4×2, the largest force is 0.014 eV/Å.
The gap is 3.16 eV, and direct to within 0.005 eV.
The valence top lies at M in the down spin, and is 86% Ni d and 14% F p, 2-fold degenerate or nearly so. Its inverse masses along x, y and z, as a mean over those bands, are 0.09, 0.09 and 0.00 per electron mass.
The conduction bottom lies at M in the down spin, and is 87% Ni d, 7% Zn s and 3% F p, 2-fold degenerate or nearly so. Its inverse masses along x, y and z, as a mean over those bands, are 0.56, 0.56 and 0.02 per electron mass.
The net moment's size is 4.00 μB for the 30 atoms, with Ni 1.78 in the atoms' spheres.
The relaxation and the bands in r²SCAN+rVV10 took 26.57 CPU core-hours.

S1079-a, an ordered state of polymorph S1079, has 30 atoms in the cell that was calculated.
Relaxed:
Cm; a 32.106, b 6.182, c 5.197, α 90.0, β 90.0, γ 90.0
Cs 2a 0.053 0.500 0.255
Cs 2a 0.276 0.500 0.755
Cs 2a 0.109 0.000 0.748
Cs 2a 0.388 0.500 0.246
Cs 2a 0.443 0.000 0.754
Cs 2a 0.221 0.000 0.256
Mg 2a 0.165 0.500 0.003
Mg 2a 0.332 0.000 0.502
Zn 2a 0.165 0.500 0.503
Zn 2a 0.332 0.000 0.002
Ni 2a 0.498 0.500 0.003
Ni 2a 0.498 0.500 0.503
F 4b 0.022 0.215 0.752
F 2a 0.212 0.500 0.246
F 4b 0.141 0.286 0.246
F 2a 0.451 0.500 0.753
F 4b 0.356 0.214 0.745
F 4b 0.475 0.715 0.252
F 2a 0.046 0.000 0.253
F 2a 0.284 0.000 0.744
F 4b 0.308 0.214 0.259
F 4b 0.189 0.714 0.761
F 2a 0.117 0.500 0.761
F 2a 0.380 0.000 0.259
Cs has 12 F at 3.08–3.36 Å; Mg has 6 F at 1.98 Å; Zn has 6 F at 2.03 Å; Ni has 6 F at 2.01 Å.
By those neighbours, the Cs polyhedra share corners and faces with one another and form a three-dimensional network; no two Mg share an anion; no two Zn share an anion; the Ni polyhedra share faces with one another and form chains. All the bonds between cations and anions together form a three-dimensional network.
Volume 17.19 Å³/atom. Energy +29.6 meV/atom above DFT's lowest, where the learned potential had +26.5 above its own lowest of these.
On the final k-mesh, 5×4×2, the largest force is 0.015 eV/Å.
The gap is 3.25 eV, and direct to within 0.005 eV.
The valence top lies at Γ in the down spin, and is 96% Ni d and 4% F p. Its inverse masses along x, y and z are 0.00, 0.00 and 0.46 per electron mass.
The conduction bottom lies at C in the down spin, and is 88% Ni d and 10% F p. Its inverse masses along x, y and z are 0.01, 0.09 and 0.12 per electron mass.
The net moment's size is 4.00 μB for the 30 atoms, with F 0.00 to 0.08 and Ni 1.74 in the atoms' spheres.
The relaxation and the bands in r²SCAN+rVV10 took 67.5 CPU core-hours.

S1079-b, an ordered state of polymorph S1079, has 60 atoms in the cell that was calculated.
Relaxed:
P1; a 8.062, b 8.074, c 16.352, α 81.7, β 81.7, γ 80.1
Cs 0.405 0.151 0.889
Cs 0.761 0.015 0.445
Cs 0.433 0.677 0.778
Cs 0.573 0.313 0.222
Cs 0.596 0.846 0.112
Cs 0.236 0.983 0.556
Cs 0.903 0.652 0.888
Cs 0.261 0.516 0.445
Cs 0.934 0.177 0.777
Cs 0.074 0.815 0.223
Cs 0.098 0.348 0.111
Cs 0.738 0.486 0.556
Mg 0.586 0.080 0.667
Mg 0.168 0.165 0.334
Mg 0.002 0.997 0.000
Mg 0.665 0.667 0.333
Zn 0.752 0.248 0.000
Zn 0.334 0.331 0.666
Zn 0.253 0.747 0.000
Zn 0.916 0.415 0.334
Ni 0.502 0.498 0.000
Ni 0.417 0.916 0.334
Ni 0.084 0.582 0.667
Ni 0.835 0.831 0.667
F 0.500 0.742 0.952
F 0.785 0.024 0.952
F 0.488 0.225 0.572
F 0.345 0.083 0.714
F 0.559 0.297 0.714
F 0.857 0.095 0.095
F 0.661 0.907 0.286
F 0.448 0.695 0.286
F 0.219 0.971 0.048
F 0.147 0.900 0.905
F 0.504 0.254 0.048
F 0.519 0.765 0.428
F 0.385 0.136 0.381
F 0.172 0.924 0.381
F 0.827 0.076 0.619
F 0.685 0.934 0.761
F 0.614 0.863 0.620
F 0.314 0.066 0.239
F 0.000 0.237 0.952
F 0.283 0.524 0.952
F 0.983 0.731 0.571
F 0.840 0.587 0.714
F 0.055 0.802 0.715
F 0.355 0.596 0.097
F 0.165 0.405 0.286
F 0.951 0.191 0.286
F 0.722 0.471 0.048
F 0.649 0.399 0.903
F 0.004 0.757 0.048
F 0.022 0.262 0.429
F 0.882 0.640 0.381
F 0.668 0.426 0.381
F 0.329 0.579 0.618
F 0.184 0.434 0.763
F 0.111 0.363 0.618
F 0.811 0.569 0.239
Cs has 12 F at 3.08–3.37 Å; Mg has 6 F at 1.98 Å; Zn has 6 F at 2.03–2.04 Å; Ni has 6 F at 2.00–2.01 Å.
By those neighbours, the Cs polyhedra share corners and faces with one another and form a three-dimensional network; no two Mg share an anion; no two Zn share an anion; the Ni polyhedra share faces with one another and form isolated groups. All the bonds between cations and anions together form a three-dimensional network.
Volume 17.16 Å³/atom. Energy +29.0 meV/atom above DFT's lowest, where the learned potential had +26.8 above its own lowest of these.
On the final k-mesh, 3×3×2, the largest force is 0.020 eV/Å.
The gap is 3.51 eV, and direct to within rounding.
The valence top lies at k = (0.000, 0.000, 0.000) in the calculated cell's axes in the down spin, and is 92% Ni d and 8% F p. Its inverse masses along x, y and z are 0.02, 0.02 and 0.00 per electron mass.
The conduction bottom lies at k = (0.000, 0.000, 0.500) in the calculated cell's axes in the down spin, and is 88% Ni d and 10% F p. Its inverse masses along x, y and z are 0.05, 0.04 and 0.03 per electron mass.
The net moment's size is 8.00 μB for the 60 atoms, with F 0.00 to 0.08 and Ni 1.74 in the atoms' spheres.
The relaxation and the bands in r²SCAN+rVV10 took 162.68 CPU core-hours.

S1079-c, an ordered state of polymorph S1079, has 60 atoms in the cell that was calculated.
Relaxed:
P1; a 8.065, b 8.073, c 16.354, α 81.7, β 81.7, γ 80.0
Cs 0.404 0.152 0.890
Cs 0.763 0.015 0.445
Cs 0.431 0.677 0.778
Cs 0.573 0.316 0.221
Cs 0.598 0.845 0.111
Cs 0.237 0.982 0.556
Cs 0.902 0.649 0.889
Cs 0.262 0.513 0.445
Cs 0.932 0.178 0.779
Cs 0.072 0.814 0.223
Cs 0.096 0.347 0.111
Cs 0.738 0.484 0.556
Mg 0.583 0.081 0.668
Mg 0.000 0.998 0.000
Mg 0.251 0.747 0.000
Mg 0.668 0.663 0.334
Zn 0.167 0.166 0.333
Zn 0.333 0.332 0.667
Zn 0.418 0.914 0.334
Zn 0.834 0.831 0.667
Ni 0.500 0.498 0.000
Ni 0.751 0.248 0.000
Ni 0.083 0.581 0.668
Ni 0.917 0.415 0.334
F 0.491 0.743 0.953
F 0.783 0.027 0.953
F 0.486 0.226 0.572
F 0.343 0.084 0.715
F 0.557 0.298 0.715
F 0.854 0.097 0.095
F 0.666 0.903 0.286
F 0.452 0.690 0.286
F 0.219 0.965 0.047
F 0.148 0.896 0.907
F 0.506 0.254 0.048
F 0.523 0.761 0.429
F 0.390 0.137 0.382
F 0.171 0.919 0.382
F 0.824 0.079 0.620
F 0.681 0.936 0.763
F 0.609 0.865 0.620
F 0.317 0.064 0.236
F 0.996 0.239 0.953
F 0.279 0.530 0.953
F 0.985 0.728 0.571
F 0.839 0.584 0.716
F 0.057 0.801 0.716
F 0.350 0.601 0.095
F 0.161 0.414 0.285
F 0.943 0.196 0.285
F 0.721 0.468 0.048
F 0.649 0.397 0.905
F 0.009 0.756 0.047
F 0.016 0.268 0.430
F 0.885 0.636 0.381
F 0.672 0.423 0.381
F 0.327 0.579 0.619
F 0.182 0.434 0.764
F 0.110 0.362 0.619
F 0.814 0.565 0.239
Cs has 12 F at 3.08–3.35 Å; Mg has 6 F at 1.98 Å; Zn has 6 F at 2.03–2.04 Å; Ni has 6 F at 2.00–2.01 Å.
By those neighbours, the Cs polyhedra share corners and faces with one another and form a three-dimensional network; the Mg polyhedra share faces with one another and form isolated groups; the Zn polyhedra share faces with one another and form isolated groups; the Ni polyhedra share faces with one another and form isolated groups. All the bonds between cations and anions together form a three-dimensional network.
Volume 17.16 Å³/atom. Energy +29.2 meV/atom above DFT's lowest, where the learned potential had +27.1 above its own lowest of these.
On the final k-mesh, 3×3×2, the largest force is 0.013 eV/Å.
The gap is 3.51 eV, and direct to within 0.005 eV.
The valence top lies at k = (0.000, 0.000, 0.500) in the calculated cell's axes in the down spin, and is 92% Ni d and 8% F p. Its inverse masses along x, y and z are 0.03, 0.04 and 0.00 per electron mass.
The conduction bottom lies at k = (0.333, 0.333, 0.000) in the calculated cell's axes in the down spin, and is 88% Ni d and 10% F p. Its inverse masses along x, y and z are 0.02, 0.02 and 0.02 per electron mass.
The net moment's size is 8.00 μB for the 60 atoms, with F 0.00 to 0.08 and Ni 1.74 in the atoms' spheres.
The relaxation and the bands in r²SCAN+rVV10 took 121 CPU core-hours.

S1194-a, an ordered state of polymorph S1194, has 30 atoms in the cell that was calculated.
Relaxed:
P1; a 7.624, b 7.960, c 9.735, α 69.4, β 74.2, γ 63.2
Cs 0.114 0.926 0.939
Cs 0.259 0.448 0.759
Cs 0.711 0.569 0.731
Cs 0.854 0.095 0.551
Cs 0.549 0.290 0.149
Cs 0.422 0.728 0.343
Mg 0.593 0.960 0.931
Mg 0.851 0.588 0.057
Zn 0.090 0.219 0.167
Zn 0.383 0.053 0.565
Ni 0.886 0.791 0.323
Ni 0.123 0.426 0.435
F 0.135 0.472 0.060
F 0.201 0.191 0.352
F 0.103 0.241 0.634
F 0.835 0.548 0.425
F 0.769 0.826 0.137
F 0.862 0.778 0.862
F 0.659 0.182 0.860
F 0.629 0.940 0.430
F 0.985 0.007 0.243
F 0.407 0.313 0.469
F 0.934 0.352 0.978
F 0.818 0.397 0.240
F 0.571 0.704 0.025
F 0.032 0.675 0.506
F 0.154 0.620 0.248
F 0.486 0.007 0.751
F 0.347 0.075 0.058
F 0.309 0.834 0.633
Cs has 10 or 12 F at 2.88–3.33 Å; Mg has 5 or 6 F at 1.90–2.07 Å; Zn has 5 or 6 F at 1.92–2.15 Å; Ni has 6 F at 1.97–2.11 Å.
By those neighbours, the Cs polyhedra share corners, edges and faces with one another and form a three-dimensional network; the Mg polyhedra share edges with one another and form isolated groups; no two Zn share an anion; the Ni polyhedra share faces with one another and form isolated groups. All the bonds between cations and anions together form a three-dimensional network.
Volume 16.31 Å³/atom. Energy +43.9 meV/atom above DFT's lowest, where the learned potential had +40.9 above its own lowest of these.
On the final k-mesh, 4×4×3, the largest force is 0.019 eV/Å.
The gap is 3.27 eV, and the smallest direct one 3.27 eV.
The valence top lies at X in the down spin, and is 91% Ni d and 8% F p. Its inverse masses along x, y and z are 0.01, 0.00 and 0.00 per electron mass.
The conduction bottom lies at Z in the down spin, and is 88% Ni d and 8% F p. Its inverse masses along x, y and z are 0.05, 0.10 and 0.02 per electron mass.
The net moment's size is 4.00 μB for the 30 atoms, with F 0.00 to 0.09 and Ni 1.75 in the atoms' spheres.
The relaxation and the bands in r²SCAN+rVV10 took 44.03 CPU core-hours.

S1194-b, an ordered state of polymorph S1194, has 30 atoms in the cell that was calculated.
Relaxed:
P-1; a 7.624, b 7.901, c 9.789, α 69.5, β 73.7, γ 63.5
Cs 2i 0.634 0.910 0.692
Cs 2i 0.771 0.439 0.513
Cs 2i 0.059 0.285 0.903
Mg 2i 0.403 0.785 0.077
Zn 2i 0.101 0.957 0.685
Ni 2i 0.637 0.417 0.189
F 2i 0.649 0.459 0.818
F 2i 0.709 0.184 0.102
F 2i 0.619 0.229 0.387
F 2i 0.172 0.179 0.614
F 2i 0.149 0.932 0.182
F 1d 0.500 0.000 0.000
F 2i 0.922 0.304 0.220
F 2i 0.451 0.334 0.739
F 2i 0.331 0.388 0.996
F 1b 0.000 0.000 0.500
Cs has 10 or 12 F at 2.91–3.35 Å; Mg has 6 F at 1.97–2.09 Å; Zn has 5 F at 1.91–2.07 Å; Ni has 6 F at 1.96–2.09 Å.
By those neighbours, the Cs polyhedra share corners, edges and faces with one another and form a three-dimensional network; the Mg polyhedra share corners with one another and form isolated groups; the Zn polyhedra share corners with one another and form isolated groups; no two Ni share an anion. All the bonds between cations and anions together form a three-dimensional network.
Volume 16.30 Å³/atom. Energy +37.3 meV/atom above DFT's lowest, where the learned potential had +35.6 above its own lowest of these.
On the final k-mesh, 4×4×3, the largest force is 0.015 eV/Å.
The gap is 3.42 eV, and direct to within 0.005 eV.
The valence top lies at T in the down spin, and is 87% Ni d and 12% F p. Its inverse masses along x, y and z are 0.03, 0.01 and 0.04 per electron mass.
The conduction bottom lies at R in the down spin, and is 88% Ni d and 10% F p. Its inverse masses along x, y and z are 0.03, 0.02 and 0.05 per electron mass.
The net moment's size is 4.00 μB for the 30 atoms, with Ni 1.75 in the atoms' spheres.
The relaxation and the bands in r²SCAN+rVV10 took 74.6 CPU core-hours.

S1489, an ordered state, has 30 atoms in the cell that was calculated.
Relaxed:
P1; a 5.257, b 6.198, c 16.744, α 81.1, β 89.9, γ 88.6
Cs 0.498 0.010 0.903
Cs 0.990 0.921 0.115
Cs 0.996 0.285 0.437
Cs 0.479 0.375 0.222
Cs 0.983 0.564 0.788
Cs 0.492 0.740 0.546
Mg 0.501 0.244 0.681
Mg 0.732 0.828 0.330
Zn 0.005 0.065 0.657
Zn 0.246 0.467 0.007
Ni 0.746 0.467 0.008
Ni 0.232 0.829 0.330
F 0.989 0.801 0.617
F 0.721 0.025 0.739
F 0.303 0.189 0.590
F 0.218 0.122 0.747
F 0.485 0.514 0.715
F 0.784 0.304 0.605
F 0.986 0.703 0.961
F 0.997 0.270 0.961
F 0.494 0.663 0.055
F 0.500 0.506 0.915
F 0.506 0.232 0.055
F 0.994 0.428 0.100
F 0.480 0.022 0.375
F 0.492 0.598 0.375
F 0.972 0.059 0.284
F 0.979 0.790 0.420
F 0.984 0.637 0.284
F 0.485 0.867 0.239
Cs has 9 to 12 F at 2.92–3.44 Å; Mg has 5 or 6 F at 1.85–1.99 Å; Zn has 5 or 6 F at 1.87–2.05 Å; Ni has 6 F at 2.00–2.02 Å.
By those neighbours, the Cs polyhedra share corners, edges and faces with one another and form a three-dimensional network; no two Mg share an anion; no two Zn share an anion; no two Ni share an anion. All the bonds between cations and anions together form a three-dimensional network.
Volume 17.96 Å³/atom. Energy +58.5 meV/atom above DFT's lowest, where the learned potential had +52.4 above its own lowest of these.
On the final k-mesh, 5×4×2, the largest force is 0.028 eV/Å.
The gap is 3.61 eV, and the smallest direct one 3.64 eV.
The valence top lies at Γ in the down spin, and is 86% Ni d and 13% F p. Its inverse masses along x, y and z are 0.10, 0.04 and 0.00 per electron mass.
The conduction bottom lies at R_2 in the down spin, and is 88% Ni d and 10% F p. Its inverse masses along x, y and z are 0.02, 0.04 and 0.00 per electron mass.
The net moment's size is 4.00 μB for the 30 atoms, with Ni 1.74 in the atoms' spheres.
The relaxation and the bands in r²SCAN+rVV10 took 160.3 CPU core-hours.

S5, one ordering of polymorph F1, has 30 atoms in the cell that was calculated.
Its relaxation, from the learned potential's structure, with the volume in Å³/atom, the pressure in GPa, the largest force in eV/Å and the energy in meV/atom above the last step's:
15.886 +0.19 0.101 +0.16
16.206 -0.91 0.097 +1.24
15.885 -0.01 0.010 0.00
Relaxed:
P21/m; a 8.177, b 6.107, c 10.205, α 90.0, β 110.8, γ 90.0
Cs 2e 0.749 0.750 0.248
Cs 2e 0.174 0.750 0.038
Cs 2e 0.674 0.250 0.538
Mg 2e 0.008 0.250 0.375
Zn 2e 0.503 0.750 0.869
Ni 2e 0.250 0.250 0.252
F 2e 0.754 0.250 0.255
F 2b 0.500 0.500 0.000
F 2e 0.775 0.750 0.951
F 4f 0.058 0.462 0.241
F 4f 0.440 0.034 0.264
F 2c 0.000 0.000 0.500
F 2e 0.271 0.250 0.454
Cs has 12 F at 3.04–3.25 Å; Mg has 6 F at 2.00–2.03 Å; Zn has 6 F at 2.03–2.09 Å; Ni has 6 F at 2.00–2.01 Å.
By those neighbours, the Cs polyhedra share corners and faces with one another and form a three-dimensional network; the Mg polyhedra share corners with one another and form chains; the Zn polyhedra share corners with one another and form chains; no two Ni share an anion. All the bonds between cations and anions together form a three-dimensional network.

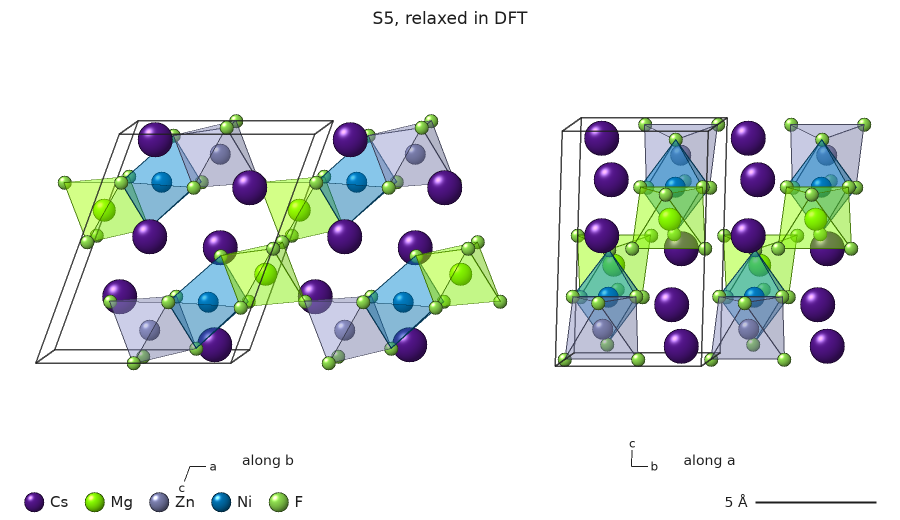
S5, relaxed in DFT, seen along b (left) and along a (right), with its conventional cell outlined. Polyhedra are drawn round Mg, Zn and Ni, and the bonds of Cs are left out.

Volume 15.88 Å³/atom. Energy +0.1 meV/atom above DFT's lowest, where the learned potential had 0.0 above its own lowest of these.
On the final k-mesh, 4×3×3, the largest force is 0.010 eV/Å.
The gap is 3.65 eV, and direct to within 0.005 eV.
The valence top lies at Γ in the down spin, and is 88% Ni d and 11% F p. Its inverse masses along x, y and z are 0.05, 0.04 and 0.04 per electron mass.
The conduction bottom lies at C_2 in the down spin, and is 88% Ni d and 10% F p, 2-fold degenerate or nearly so. Its inverse masses along x, y and z, as a mean over those bands, are 0.24, 0.16 and 0.08 per electron mass.
The net moment's size is 4.00 μB for the 30 atoms, with Ni 1.74 in the atoms' spheres.
The relaxation and the bands in r²SCAN+rVV10 took 29.05 CPU core-hours.
The bands nearest the valence top, in eV from it, for the up spin:
Γ: -0.59 -0.55 -0.54 -0.53 4.51 6.55 6.70 7.12
Z: -0.53 -0.53 -0.48 -0.48 5.89 5.89 7.55 7.55
D: -0.48 -0.48 -0.47 -0.47 5.95 5.95 7.38 7.38
B: -0.54 -0.54 -0.51 -0.51 4.83 5.98 7.04 7.26
A: -0.48 -0.47 -0.47 -0.47 5.04 6.36 6.99 7.01
E: -0.58 -0.58 -0.49 -0.49 6.05 6.05 7.32 7.32
C_2: -0.59 -0.59 -0.53 -0.53 6.02 6.02 7.34 7.34
Y_2: -0.53 -0.53 -0.47 -0.47 5.00 6.55 6.61 6.97
0.5 of the way from Γ to Z: -0.56 -0.53 -0.51 -0.50 4.97 6.43 7.04 7.34
0.5 of the way from Z to D: -0.50 -0.50 -0.48 -0.48 5.92 5.92 7.44 7.44
0.5 of the way from D to B: -0.51 -0.51 -0.49 -0.49 5.20 6.21 6.98 7.35
0.5 of the way from B to Γ: -0.56 -0.54 -0.53 -0.52 4.65 6.23 6.91 7.22
0.5 of the way from Γ to A: -0.53 -0.51 -0.51 -0.50 4.76 6.42 6.85 7.21
0.5 of the way from A to E: -0.53 -0.53 -0.48 -0.48 5.38 6.38 7.07 7.21
0.5 of the way from E to Z: -0.53 -0.53 -0.50 -0.50 5.97 5.97 7.39 7.39
0.5 of the way from Z to C_2: -0.55 -0.55 -0.51 -0.51 5.96 5.96 7.43 7.43
0.5 of the way from C_2 to Y_2: -0.55 -0.55 -0.51 -0.51 5.33 6.51 6.90 7.20
0.5 of the way from Y_2 to Γ: -0.56 -0.53 -0.51 -0.50 4.74 6.53 6.71 7.22
The bands nearest the valence top, in eV from it, for the down spin:
Γ: -0.03 -0.03 -0.03 0.00 3.65 3.68 3.68 3.69
Z: -0.03 -0.03 -0.02 -0.02 3.69 3.69 3.72 3.72
D: -0.03 -0.03 -0.02 -0.02 3.71 3.71 3.74 3.74
B: -0.03 -0.03 -0.02 -0.01 3.68 3.68 3.70 3.70
A: -0.03 -0.02 -0.01 -0.01 3.72 3.73 3.74 3.74
E: -0.03 -0.03 -0.01 -0.01 3.66 3.66 3.72 3.72
C_2: -0.03 -0.03 0.00 0.00 3.65 3.65 3.69 3.69
Y_2: -0.02 -0.02 -0.02 -0.01 3.69 3.69 3.74 3.74
0.5 of the way from Γ to Z: -0.03 -0.03 -0.03 -0.01 3.67 3.69 3.70 3.71
0.5 of the way from Z to D: -0.03 -0.03 -0.02 -0.02 3.71 3.71 3.72 3.72
0.5 of the way from D to B: -0.03 -0.03 -0.02 -0.02 3.70 3.70 3.72 3.72
0.5 of the way from B to Γ: -0.03 -0.03 -0.03 0.00 3.67 3.68 3.69 3.69
0.5 of the way from Γ to A: -0.03 -0.02 -0.02 -0.01 3.68 3.71 3.71 3.71
0.5 of the way from A to E: -0.02 -0.02 -0.02 -0.01 3.69 3.69 3.72 3.73
0.5 of the way from E to Z: -0.03 -0.03 -0.01 -0.01 3.69 3.69 3.71 3.71
0.5 of the way from Z to C_2: -0.03 -0.03 -0.01 -0.01 3.67 3.67 3.70 3.70
0.5 of the way from C_2 to Y_2: -0.03 -0.03 -0.01 -0.01 3.67 3.68 3.70 3.71
0.5 of the way from Y_2 to Γ: -0.03 -0.03 -0.02 -0.01 3.67 3.69 3.71 3.71
The density of states per eV and atom, smeared by 0.1 eV, against the energy in eV from the valence top. An orbital's share counts only what lies in the atoms' spheres. Energies with no states are left out. Columns: total, F p, Ni d, Zn d, Cs p, up, down.
-7.2: 0.06 0.01 0.00 0.00 0.04 0.03 0.03
-7.0: 0.59 0.07 0.00 0.01 0.37 0.31 0.28
-6.8: 1.58 0.17 0.01 0.03 1.02 0.80 0.78
-6.6: 1.15 0.15 0.00 0.03 0.72 0.58 0.58
-6.4: 1.34 0.19 0.00 0.04 0.85 0.67 0.67
-6.2: 1.31 0.18 0.00 0.10 0.80 0.64 0.67
-6.0: 0.67 0.13 0.00 0.11 0.33 0.32 0.34
-5.8: 0.52 0.20 0.00 0.16 0.07 0.28 0.24
-5.6: 0.54 0.21 0.01 0.15 0.06 0.30 0.24
-5.4: 0.27 0.09 0.01 0.08 0.04 0.09 0.18
-5.2: 0.59 0.21 0.02 0.24 0.03 0.35 0.24
-5.0: 1.26 0.43 0.06 0.49 0.09 0.71 0.55
-4.8: 1.17 0.46 0.10 0.33 0.09 0.68 0.49
-4.6: 0.81 0.33 0.07 0.20 0.06 0.49 0.31
-4.4: 0.77 0.42 0.02 0.12 0.05 0.42 0.35
-4.2: 1.10 0.63 0.02 0.14 0.08 0.56 0.54
-4.0: 0.62 0.37 0.02 0.07 0.03 0.30 0.31
-3.8: 1.27 0.82 0.05 0.07 0.07 0.62 0.65
-3.6: 1.55 1.03 0.05 0.06 0.10 0.61 0.93
-3.4: 1.22 0.83 0.02 0.06 0.07 0.50 0.72
-3.2: 1.48 1.04 0.02 0.09 0.06 0.76 0.71
-3.0: 1.88 1.34 0.03 0.14 0.07 0.94 0.94
-2.8: 1.72 1.27 0.01 0.10 0.07 0.86 0.87
-2.6: 1.65 1.28 0.01 0.04 0.07 0.83 0.82
-2.4: 1.06 0.81 0.00 0.06 0.05 0.46 0.60
-2.2: 0.47 0.30 0.00 0.10 0.02 0.20 0.27
-2.0: 0.26 0.14 0.00 0.09 0.00 0.14 0.12
-1.8: 0.32 0.17 0.01 0.12 0.00 0.15 0.17
-1.6: 0.11 0.06 0.00 0.04 0.00 0.05 0.07
-1.2: 0.03 0.00 0.02 0.00 0.00 0.03 0.00
-1.0: 0.56 0.07 0.45 0.00 0.00 0.56 0.00
-0.8: 0.41 0.06 0.32 0.00 0.00 0.41 0.00
-0.6: 0.37 0.13 0.22 0.00 0.00 0.37 0.00
-0.4: 0.29 0.10 0.17 0.00 0.00 0.28 0.01
-0.2: 0.34 0.03 0.29 0.00 0.00 0.01 0.34
0.0: 0.61 0.06 0.51 0.00 0.00 0.00 0.61
0.2: 0.05 0.00 0.04 0.00 0.00 0.00 0.05
3.4: 0.01 0.00 0.01 0.00 0.00 0.00 0.01
3.6: 0.32 0.03 0.27 0.00 0.00 0.00 0.32
3.8: 0.32 0.03 0.27 0.00 0.00 0.00 0.32
4.0: 0.01 0.00 0.01 0.00 0.00 0.00 0.01
4.6: 0.01 0.00 0.00 0.00 0.00 0.01 0.01
4.8: 0.04 0.00 0.00 0.00 0.00 0.02 0.02
5.0: 0.06 0.01 0.00 0.00 0.00 0.03 0.03
5.2: 0.09 0.01 0.00 0.00 0.00 0.05 0.04
5.4: 0.05 0.01 0.00 0.00 0.00 0.02 0.03
5.8: 0.03 0.00 0.00 0.00 0.00 0.02 0.01
6.0: 0.13 0.02 0.00 0.00 0.00 0.06 0.06

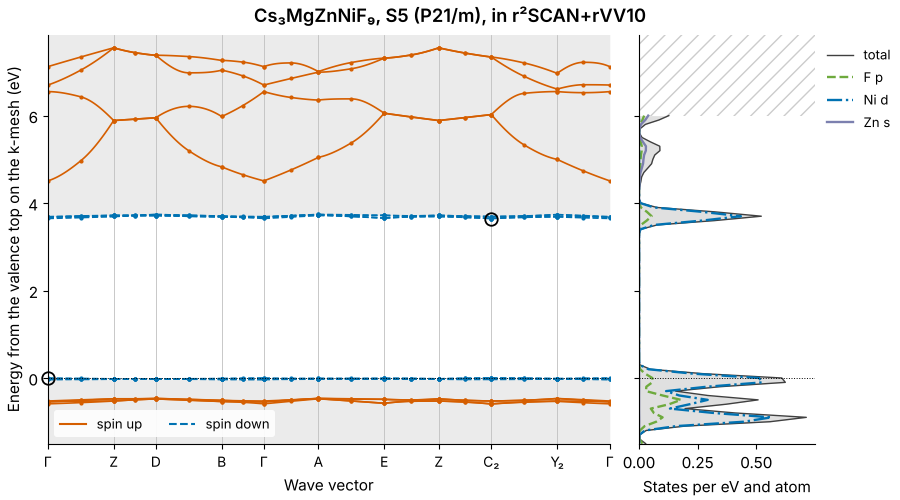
Bands and density of states of S5, in its cell of 30 atoms. The gap is 3.65 eV and direct to within 0.005 eV. The valence top lies at Γ with most weight on Ni d, and the conduction bottom at C₂ with most on Ni d. Dots are calculated levels and lines join them in order of energy; only 8 bands round the valence top were kept for each spin, and any others lie in the grey areas. Rings mark the band edges. The density of states is known only up to 6.0 eV, and is hatched above.
